# Local structure and the atoms' vibrations: Er3Al4O4F13, polymorph S1

The nominal charges in Er3Al4O4F13 are Er +3, Al +3, O -2 and F -1.

The phonons here are calculated in the learned interatomic potential that was used for the structure search.

Total scattering and X-ray absorption fine structure see distances between atoms, blurred by vibration. Neighbours tend to move together, so the blur is less than their separate motions would give. For two atoms joined by the unit vector d, the mean square relative displacement is σ² = d·U₁·d + d·U₂·d − 2⟨(d·u₁)(d·u₂)⟩, where U is an atom's own mean square displacement and the last term is summed over all the phonons with their phases.

## Polymorph S1

The phonons are the learned potential's, from a supercell of 3384 atoms and a mesh of 12×8×8 wave vectors. Distances are those of its static structure, with no thermal expansion.

### Near contacts

Each row is a set of contacts that symmetry makes equal, in the first shell of its two elements. Two elements are listed if their shortest distance is within 1.25 times the larger of their nearest-neighbour distances. A shell ends at the widest gap in their distances that begins within 1.35 times the shortest. σ² is in Å². The last column is the share of the two atoms' separate motion at 300 K that their moving together removes.

| Pair | Length (Å) | In the primitive cell | σ² at 20 K | σ² at 100 K | σ² at 200 K | σ² at 300 K | σ² at 450 K | σ² at 600 K | Correlation |
| --- | --- | --- | --- | --- | --- | --- | --- | --- | --- |
| Al–O | 1.742 | 1 | 0.0021 | 0.0021 | 0.0022 | 0.0023 | 0.0027 | 0.0031 | 75% |
| Al–O | 1.751 | 1 | 0.0022 | 0.0022 | 0.0023 | 0.0024 | 0.0027 | 0.0032 | 77% |
| Al–O | 1.757 | 1 | 0.0023 | 0.0023 | 0.0023 | 0.0025 | 0.0029 | 0.0034 | 76% |
| Al–O | 1.762 | 1 | 0.0023 | 0.0023 | 0.0023 | 0.0025 | 0.0029 | 0.0034 | 71% |
| Al–O | 1.769 | 1 | 0.0023 | 0.0023 | 0.0024 | 0.0025 | 0.0030 | 0.0035 | 73% |
| Al–O | 1.789 | 1 | 0.0025 | 0.0025 | 0.0027 | 0.0030 | 0.0036 | 0.0043 | 78% |
| Al–O | 1.799 | 1 | 0.0025 | 0.0025 | 0.0026 | 0.0029 | 0.0034 | 0.0041 | 73% |
| Al–O | 1.803 | 1 | 0.0025 | 0.0026 | 0.0027 | 0.0030 | 0.0036 | 0.0043 | 70% |
| Al–O | 1.860 | 1 | 0.0029 | 0.0029 | 0.0032 | 0.0036 | 0.0045 | 0.0055 | 68% |
| Er–O | 2.178 | 1 | 0.0023 | 0.0024 | 0.0028 | 0.0035 | 0.0045 | 0.0057 | 66% |
| Er–O | 2.252 | 1 | 0.0028 | 0.0030 | 0.0036 | 0.0046 | 0.0062 | 0.0079 | 64% |
| Er–O | 2.293 | 1 | 0.0028 | 0.0030 | 0.0037 | 0.0047 | 0.0063 | 0.0081 | 55% |
| Al–F | 1.751 | 1 | 0.0025 | 0.0025 | 0.0026 | 0.0029 | 0.0034 | 0.0042 | 76% |
| Al–F | 1.755 | 1 | 0.0024 | 0.0024 | 0.0025 | 0.0028 | 0.0034 | 0.0041 | 72% |
| Al–F | 1.795 | 1 | 0.0028 | 0.0028 | 0.0030 | 0.0034 | 0.0042 | 0.0051 | 67% |
| Al–F | 1.816 | 1 | 0.0028 | 0.0028 | 0.0030 | 0.0035 | 0.0043 | 0.0054 | 61% |
| Al–F | 1.825 | 1 | 0.0029 | 0.0030 | 0.0033 | 0.0039 | 0.0049 | 0.0061 | 60% |
| Al–F | 1.844 | 1 | 0.0033 | 0.0034 | 0.0038 | 0.0046 | 0.0059 | 0.0075 | 62% |
| Al–F | 1.859 | 1 | 0.0032 | 0.0033 | 0.0037 | 0.0044 | 0.0058 | 0.0072 | 59% |
| Al–F | 1.867 | 1 | 0.0035 | 0.0036 | 0.0040 | 0.0049 | 0.0064 | 0.0081 | 56% |
| Al–F | 1.877 | 1 | 0.0032 | 0.0034 | 0.0039 | 0.0048 | 0.0063 | 0.0080 | 51% |
| Al–F | 1.886 | 1 | 0.0038 | 0.0039 | 0.0046 | 0.0057 | 0.0076 | 0.0097 | 51% |
| Al–F | 1.917 | 1 | 0.0037 | 0.0038 | 0.0044 | 0.0054 | 0.0072 | 0.0092 | 45% |
| Al–F | 1.942 | 1 | 0.0044 | 0.0046 | 0.0057 | 0.0073 | 0.0101 | 0.0130 | 42% |
| Er–F | 2.124 | 1 | 0.0023 | 0.0024 | 0.0027 | 0.0033 | 0.0043 | 0.0055 | 73% |
| Er–F | 2.129 | 1 | 0.0021 | 0.0022 | 0.0025 | 0.0030 | 0.0040 | 0.0050 | 71% |
| Er–F | 2.149 | 1 | 0.0026 | 0.0027 | 0.0033 | 0.0042 | 0.0057 | 0.0073 | 73% |
| Er–F | 2.199 | 1 | 0.0025 | 0.0027 | 0.0032 | 0.0040 | 0.0055 | 0.0070 | 63% |
| Er–F | 2.207 | 1 | 0.0027 | 0.0029 | 0.0035 | 0.0045 | 0.0061 | 0.0078 | 64% |
| Er–F | 2.214 | 1 | 0.0025 | 0.0027 | 0.0033 | 0.0041 | 0.0056 | 0.0072 | 60% |
| Er–F | 2.253 | 1 | 0.0028 | 0.0030 | 0.0037 | 0.0047 | 0.0064 | 0.0082 | 60% |
| Er–F | 2.254 | 1 | 0.0031 | 0.0034 | 0.0045 | 0.0059 | 0.0082 | 0.0107 | 47% |
| Er–F | 2.281 | 1 | 0.0030 | 0.0033 | 0.0042 | 0.0054 | 0.0075 | 0.0098 | 57% |
| Er–F | 2.287 | 1 | 0.0031 | 0.0035 | 0.0046 | 0.0060 | 0.0084 | 0.0109 | 42% |
| Er–F | 2.327 | 1 | 0.0038 | 0.0044 | 0.0062 | 0.0084 | 0.0120 | 0.0157 | 48% |
| Er–F | 2.330 | 1 | 0.0032 | 0.0038 | 0.0052 | 0.0070 | 0.0100 | 0.0130 | 37% |
| Er–F | 2.334 | 1 | 0.0034 | 0.0037 | 0.0050 | 0.0067 | 0.0094 | 0.0122 | 52% |
| Er–F | 2.381 | 1 | 0.0039 | 0.0045 | 0.0063 | 0.0086 | 0.0122 | 0.0160 | 37% |
| Er–F | 2.393 | 1 | 0.0035 | 0.0042 | 0.0059 | 0.0080 | 0.0114 | 0.0149 | 29% |
| Er–F | 2.397 | 1 | 0.0034 | 0.0040 | 0.0057 | 0.0076 | 0.0109 | 0.0142 | 30% |
| Er–F | 2.408 | 1 | 0.0041 | 0.0050 | 0.0073 | 0.0101 | 0.0146 | 0.0191 | 25% |
| Er–F | 2.419 | 1 | 0.0042 | 0.0051 | 0.0075 | 0.0103 | 0.0148 | 0.0194 | 22% |
| Er–F | 2.457 | 1 | 0.0050 | 0.0065 | 0.0100 | 0.0141 | 0.0205 | 0.0270 | 21% |
| Er–F | 2.544 | 1 | 0.0047 | 0.0060 | 0.0093 | 0.0131 | 0.0190 | 0.0250 | 12% |
| Er–F | 2.610 | 1 | 0.0058 | 0.0083 | 0.0136 | 0.0195 | 0.0286 | 0.0379 | −2% |
| Er–F | 2.660 | 1 | 0.0054 | 0.0083 | 0.0140 | 0.0202 | 0.0296 | 0.0392 | −8% |

Where a shell is narrow, a measurement sees its thermal σ² and the static variance of its lengths added together. By kind, and split at any gap of over 0.2 Å, these are:

| Pair | Contacts in the primitive cell | Mean length (Å) | Static variance (Å²) | Thermal σ² at 20 K (Å²) | At 300 K | Range of lengths (Å) | Range of σ² at 300 K |
| --- | --- | --- | --- | --- | --- | --- | --- |
| Al–O | 9 | 1.781 | 0.0012 | 0.0024 | 0.0027 | 1.742 to 1.860 | 0.0023 to 0.0036 |
| Er–O | 3 | 2.241 | 0.0023 | 0.0027 | 0.0042 | 2.178 to 2.293 | 0.0035 to 0.0047 |
| Al–F | 12 | 1.845 | 0.0032 | 0.0032 | 0.0044 | 1.751 to 1.942 | 0.0028 to 0.0073 |
| Er–F | 22 | 2.334 | 0.0205 | 0.0035 | 0.0081 | 2.124 to 2.660 | 0.0030 to 0.0202 |

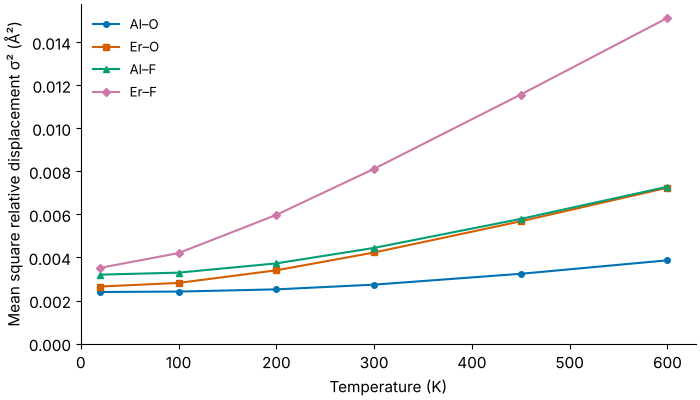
The mean σ² of each kind of near contact in S1. A stiff bond has a small value that rises slowly.

### Pair distribution

Every pair within 13.5 Å adds a Gaussian of variance σ² at its distance. With ρᵢⱼ(r) the pairs of two elements per Å and per atom, each counted from both of its atoms, ρ the atoms per Å³ and w an element's weight, G(r) = Σ wᵢ·wⱼ·ρᵢⱼ(r)/(⟨w⟩²·r) − 4πr·ρ. Here ρ = 1/11.312. For X-rays w is taken as the atomic number, and for neutrons it is the natural element's scattering length in pymatgen's table. At 300 K, in 1/Å²:

| r (Å) | X-rays | neutrons |
| --- | --- | --- |
| 1.20 | −1.33 | −1.33 |
| 1.30 | −1.44 | −1.44 |
| 1.40 | −1.56 | −1.56 |
| 1.50 | −1.67 | −1.67 |
| 1.60 | −1.76 | −1.76 |
| 1.70 | −1.13 | −0.62 |
| 1.80 | −0.14 | 1.04 |
| 1.90 | −1.21 | −0.69 |
| 2.00 | −1.85 | −1.80 |
| 2.10 | 0.04 | −0.71 |
| 2.20 | 2.63 | 1.14 |
| 2.30 | 2.70 | 1.79 |
| 2.40 | 1.19 | 1.53 |
| 2.50 | −0.24 | 1.39 |
| 2.60 | −0.92 | 1.87 |
| 2.70 | −1.27 | 2.06 |
| 2.80 | −1.67 | 1.39 |
| 2.90 | −1.99 | 0.25 |
| 3.00 | −2.12 | −0.55 |
| 3.10 | −1.89 | −0.99 |
| 3.20 | −1.27 | −1.16 |
| 3.30 | −0.06 | −1.14 |
| 3.40 | −0.50 | −1.24 |
| 3.50 | 0.45 | −0.74 |
| 3.60 | 0.79 | −0.72 |
| 3.70 | −1.07 | −1.43 |
| 3.80 | −0.99 | −1.42 |
| 3.90 | −0.31 | −1.14 |
| 4.00 | 2.04 | −0.48 |
| 4.10 | 1.41 | −0.02 |
| 4.20 | 1.17 | 0.74 |
| 4.30 | 1.18 | 1.12 |
| 4.40 | −0.36 | 0.87 |
| 4.50 | 0.40 | 0.95 |
| 4.60 | 1.82 | 1.41 |
| 4.70 | 2.92 | 2.01 |
| 4.80 | 2.59 | 1.84 |
| 4.90 | 0.70 | 0.83 |
| 5.00 | −0.42 | 0.14 |
| 5.10 | −0.82 | −0.18 |
| 5.20 | −0.55 | −0.42 |
| 5.30 | −0.02 | −0.47 |
| 5.40 | −0.07 | −0.43 |
| 5.50 | −1.13 | −0.64 |
| 5.60 | −1.20 | −0.73 |
| 5.70 | −0.83 | −0.76 |
| 5.80 | −0.69 | −0.83 |
| 5.90 | −0.14 | −0.85 |
| 6.00 | −0.83 | −1.10 |
| 6.10 | −1.56 | −1.17 |
| 6.20 | −1.04 | −0.55 |
| 6.30 | −0.41 | 0.13 |
| 6.40 | 0.46 | 0.54 |
| 6.50 | 1.35 | 0.65 |
| 6.60 | 1.01 | 0.56 |
| 6.70 | −0.17 | 0.66 |
| 6.80 | −0.47 | 0.71 |
| 6.90 | −0.82 | 0.60 |
| 7.00 | −0.20 | 0.75 |
| 7.10 | 1.10 | 0.98 |
| 7.20 | 2.28 | 1.17 |
| 7.30 | 1.47 | 0.75 |
| 7.40 | −0.40 | −0.25 |
| 7.50 | −1.78 | −0.90 |
| 7.60 | −2.19 | −1.00 |
| 7.70 | −2.12 | −1.08 |
| 7.80 | −2.28 | −1.13 |
| 7.90 | −2.39 | −1.11 |
| 8.00 | −2.52 | −1.28 |

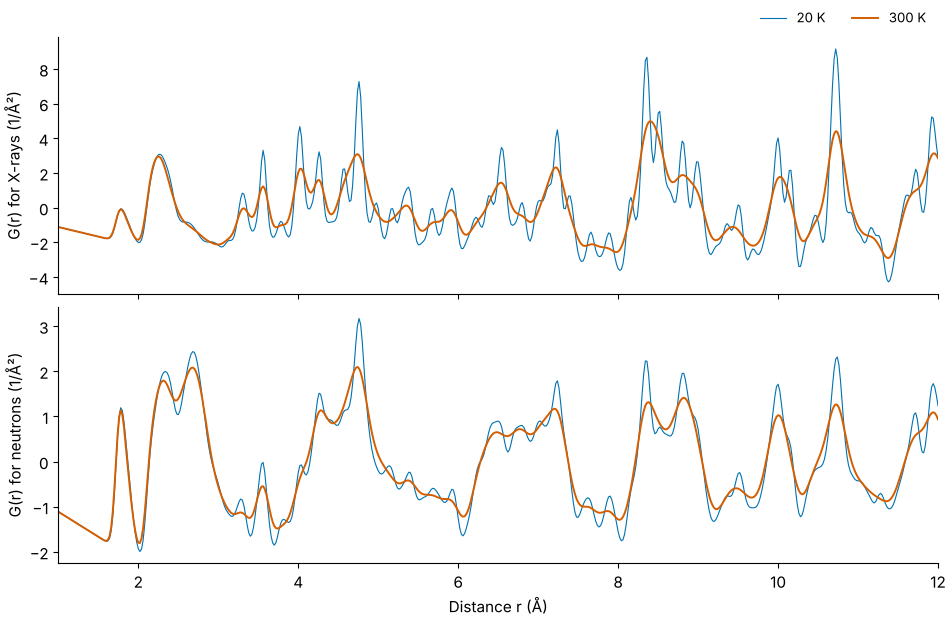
The reduced pair distribution function of S1 at 20 and 300 K, weighted for X-rays and for neutrons. The peaks' widths come from harmonic vibration alone, with no instrument's blur.

### Kinetic energies and isotopes

An atom's kinetic energy K is half of its share of every mode's energy, and its mean force constant is its mass times its mean square angular frequency. K exceeds the classical 3kT/2 by an amount that, when hot, goes as the force constant over the mass, so among one element's sites the stiffest draws the heavy isotopes most. Modes too soft to count elsewhere are given their classical energy here. For a nominal isotope one unit heavier than the element's mean mass m, whether or not it has one, ln β = (K/kT − 3/2)/(m + 1), to first order in the mass. For the first site below at 300 K that is (61.008/25.852 − 1.5)/(16.00 + 1) = 50.58×10⁻³. Between two phases at equilibrium the difference of their 1000 ln β is the vibrational part of the fractionation, per thousand. In the heaviest elements the nucleus's size matters more.

| Element | Atoms | Nearest neighbour (Å) | K at 20 K (meV) | K at 300 K | K at 600 K | Force constant (N/m) | 1000 ln β at 300 K | At 600 K |
| --- | --- | --- | --- | --- | --- | --- | --- | --- |
| O | 1 | 1.751 | 50.716 | 61.008 | 90.066 | 333 | 50.58 | 14.23 |
| O | 1 | 1.742 | 48.683 | 59.670 | 89.300 | 312 | 47.54 | 13.36 |
| O | 1 | 1.762 | 48.731 | 59.653 | 89.319 | 313 | 47.50 | 13.38 |
| O | 1 | 1.757 | 46.392 | 57.958 | 88.272 | 284 | 43.64 | 12.19 |
| F | 1 | 1.886 | 29.348 | 46.702 | 81.697 | 127 | 15.33 | 4.00 |
| F | 1 | 1.751 | 28.992 | 47.394 | 82.165 | 142 | 16.66 | 4.46 |
| F | 1 | 2.124 | 26.859 | 46.077 | 81.394 | 118 | 14.12 | 3.71 |
| F | 1 | 1.942 | 29.795 | 46.780 | 81.734 | 128 | 15.48 | 4.04 |
| F | 1 | 1.917 | 31.732 | 47.717 | 82.230 | 143 | 17.29 | 4.52 |
| F | 1 | 1.844 | 29.766 | 47.024 | 81.880 | 132 | 15.95 | 4.18 |
| F | 1 | 1.816 | 35.537 | 50.223 | 83.652 | 188 | 22.14 | 5.90 |
| F | 1 | 1.795 | 29.965 | 47.600 | 82.234 | 144 | 17.06 | 4.52 |
| F | 1 | 2.149 | 26.804 | 45.932 | 81.305 | 115 | 13.84 | 3.63 |
| F | 1 | 1.859 | 31.703 | 48.107 | 82.466 | 151 | 18.04 | 4.75 |
| F | 1 | 1.755 | 32.352 | 49.378 | 83.289 | 178 | 20.50 | 5.54 |
| F | 1 | 1.867 | 31.395 | 47.741 | 82.264 | 144 | 17.34 | 4.55 |
| F | 1 | 1.825 | 33.595 | 49.422 | 83.237 | 175 | 20.59 | 5.49 |
| Al | 1 | 1.789 | 41.261 | 54.137 | 85.906 | 369 | 21.23 | 5.77 |
| Al | 1 | 1.762 | 41.918 | 54.384 | 86.057 | 376 | 21.57 | 5.88 |
| Al | 1 | 1.755 | 42.800 | 54.991 | 86.407 | 392 | 22.41 | 6.12 |
| Al | 1 | 1.742 | 44.462 | 57.105 | 87.807 | 459 | 25.34 | 7.09 |
| Er | 1 | 2.124 | 12.915 | 40.714 | 78.551 | 267 | 0.45 | 0.11 |
| Er | 1 | 2.129 | 12.582 | 40.626 | 78.507 | 255 | 0.42 | 0.11 |
| Er | 1 | 2.149 | 13.009 | 40.773 | 78.581 | 275 | 0.46 | 0.12 |

## Limits

The motion is harmonic, so the peaks are symmetric. These values have no error bar of their own. No separate long-range electric term is added to the phonons, so the splitting of longitudinal from transverse optical modes is missing at Γ and rough near it.
